# X-ray absorption at the K edges: PoGeO3, polymorph S7

The nominal charges in PoGeO3 are Po +2, Ge +4 and O -2.

At a K edge an X-ray lifts a 1s electron into the empty states that have p character at the same atom. The edge's place follows the atom's charge, and its shape the neighbours' arrangement, so it is a fingerprint of the site that needs no long-range order. An electron-loss spectrum at small angles has the same shape.

The hole pulls those states down, so it is put in. For each absorbing site a supercell is converged in r²SCAN at a cutoff of 450 eV, with the atoms held and one electron taken from that atom's 1s shell. With that density held, many more bands are found on a mesh at least as fine, and VASP sums the dipole transitions into the imaginary permittivity ε₂. It prints that multiplied by the factor CH_AMPLIFICATION, and the cross-section is σ = ωε₂V/c, with V the supercell's volume.

A transition's energy is the cost of making the hole, plus the empty level's own energy, which in a metal is counted from the Fermi level. That holds a constant of the absorber's PAW file, so only differences between crystals have meaning. The absorbing atom can have a fuller PAW file than the others, with its hole or without, so one supercell's energy and count of electrons can differ from one absorbing element to the next. The holes are made on sites that are picked to differ in the ground state's core levels and in neighbours, and each stands for the sites that are most like it in both. Quadrupole transitions, spin–orbit coupling, vibrations, multiplets and the hole's lifetime are left out.

Polymorph S7 has the space group Cc and 20 atoms in its cell. Taken as metals: Po. Within 0.1 Å S7 has the symmetry C2/c, so small splittings between sites which that makes alike may be left over from the relaxation. Po is taken as a metal, but on this k-mesh has 0.43 eV between its filled and empty levels. Its zero, and any shift between it and another phase, is unsure by about that much, which ± leaves out.

For reference, GeO2, PoO2 and Po are relaxed in the same way and put through the same calculation. They made up the lowest mixture of competing phases at 0 K in the learned potential of the structure search. DFT may favour another mixture, so a sample that split could hold other phases, with other spectra.

## PoGeO3, polymorph S7

Within 0.02 Å its space group is Cc, and its cell of 20 atoms has these vectors in Å, which fix x, y and z: a₁ = (4.8670, -0.0258, 0.3379); a₂ = (-1.7670, 6.6230, -0.0690); a₃ = (0.2880, -3.3820, 8.6023). Each atom's number in VASP's tables for this cell (a supercell has its own), its site and its fractional coordinates are:

```
  1 O1    0.86485 0.89530 0.08459
  2 O1    0.36501 0.81054 0.91538
  3 O2    0.63303 0.03853 0.76260
  4 O3    0.16718 0.96617 0.59313
  5 O2    0.13302 0.27598 0.23745
  6 O3    0.66684 0.37313 0.40693
  7 O4    0.33327 0.62692 0.59300
  8 O5    0.86784 0.72429 0.76260
  9 O4    0.83271 0.03387 0.40690
 10 O5    0.36764 0.96167 0.23734
 11 O6    0.63589 0.18978 0.08460
 12 O6    0.13608 0.10505 0.91538
 13 Ge1   0.75050 0.95771 0.91485
 14 Ge2   0.75030 0.13110 0.26157
 15 Ge2   0.25034 0.86901 0.73838
 16 Ge1   0.25037 0.04267 0.08512
 17 Po1   0.74807 0.72011 0.44217
 18 Po2   0.24977 0.60311 0.20567
 19 Po2   0.74969 0.39730 0.79452
 20 Po1   0.24759 0.27775 0.55782
```

| Site | Atoms in the cell | Neighbours (within 1.2 times either atom's nearest, as they are or scaled by covalent radii, with no atom but hydrogen between; a cation among anions lists only those) |
| --- | --- | --- |
| O1 | 2 | 3 Ge at 1.89–1.98 Å |
| O2 | 2 | 2 Ge at 1.88–1.91 Å; 1 Po at 2.28 Å |
| O3 | 2 | 1 Ge at 1.82 Å; 2 Po at 2.21–2.44 Å |
| O4 | 2 | 1 Ge at 1.82 Å; 2 Po at 2.22–2.42 Å |
| O5 | 2 | 2 Ge at 1.88–1.90 Å; 1 Po at 2.29 Å |
| O6 | 2 | 3 Ge at 1.89–1.98 Å |
| Ge1 | 2 | 6 O at 1.88–1.94 Å |
| Ge2 | 2 | 6 O at 1.82–1.98 Å |
| Po1 | 2 | 4 O at 2.21–2.44 Å |
| Po2 | 2 | 2 O at 2.28 Å |

Its holes are made in a supercell of 60 atoms, in which a hole's images lie at least 9.4 Å away. The electron leaves the cell, whose charge a uniform background cancels.

With this electronic permittivity, from r²SCAN for independent particles, the images' energy is 0.243 eV.

```
  frequency dependent      REAL DIELECTRIC FUNCTION (independent particle, no local field effects) density-density
     E(ev)        X           Y           Z
  ------------------------------------------------
    0.000000   11.749281    6.698938    9.332484
```

Only the diagonal is shown and used.

A hole in O1's 1s shell, on a 3×3×3 mesh. The settings with the hole are below, and then the last cycles without it and with it.

```
ENCUT = 450
LREAL = Auto
NBANDS = 177
ISMEAR = 0
SIGMA = 0.03
METAGGA = R2SCAN
ICORELEVEL = 2
CLNT = 1
CLN = 1
CLL = 0
CLZ = 1
NELECT = 336.0

       N       E                     dE             d eps       ncg     rms          rms(c)
DAV:   8    -0.117574784047E+04    0.10042E-03   -0.53573E-04  4984   0.662E-02    0.560E-02
DAV:   9    -0.117574784591E+04   -0.54328E-05   -0.13898E-04  3079   0.504E-02
   1 F= -.11757478E+04 E0= -.11757478E+04  d E =-.744482E-13
the core state eigenenergies are
   1-  1s   -513.4756

       N       E                     dE             d eps       ncg     rms          rms(c)
DAV:  13    -0.130777763213E+04   -0.10081E-03   -0.10982E-03  5000   0.821E-02    0.616E-02
DAV:  14    -0.130777763644E+04   -0.43153E-05   -0.19394E-04  3392   0.579E-02
   1 F= -.13077776E+04 E0= -.13077776E+04  d E =-.346345E-25
```

The transitions use 640 bands on a 3×3×3 mesh, and are amplified 10000 times. These are VASP's rows round the strongest, with the energy in eV on its own scale and ε₂ along xx, yy and zz, cut of the off-diagonal columns, which aren't used:

```
    524.314337474763      2.659456447233      1.148148022303      1.506897627674
    524.334924185833      3.284862598590      0.791466668821      1.116976785438
    524.355510896904      4.184061116761      0.492148517708      0.850584303118
    524.376097607974      5.240462319113      0.333797651043      0.868145356188
    524.396684319045      6.209653896487      0.294078322254      1.254654098418
    524.417271030115      6.961674446257      0.305655189141      1.940916054040
    524.437857741186      7.178548094714      0.310116409142      2.607491131121
    524.458444452256      6.368713593159      0.283399887711      2.843332224177
    524.479031163327      4.598468444623      0.249629345074      2.560244213407
    524.499617874397      2.673892267957      0.247676377940      2.076101076569
    524.520204585468      1.332048689468      0.270526310343      1.690641152594
    524.540791296539      0.659523933314      0.266292339260      1.384486745950
    524.561378007609      0.360566892863      0.208450898198      1.032487347661
```

In the strongest row the mean of xx, yy and zz is 3.37, so before any further broadening σ = 524.4 eV × (3.37/10000) × 831 Å³/(ħc = 1973.3 eV Å) = 7.44 Mb, as 1 Å² is 100 Mb. The table's scale differs from the bands' by a constant, and on theirs that row is at 9.73 eV.

With the PAW file's arbitrary constant, the hole changes the energy by (-1307.778) − (-1175.748) = -132.030 eV, and the lowest empty level is at 6.387 eV. So on the scale with that constant, which isn't the photon's energy, the transitions begin at -125.643 eV. This site stands for O1, O6.

A hole in O3's 1s shell, on a 3×3×3 mesh. The settings with the hole are below, and then the last cycles without it and with it.

```
ENCUT = 450
LREAL = Auto
NBANDS = 177
ISMEAR = 0
SIGMA = 0.03
METAGGA = R2SCAN
ICORELEVEL = 2
CLNT = 1
CLN = 1
CLL = 0
CLZ = 1
NELECT = 336.0

       N       E                     dE             d eps       ncg     rms          rms(c)
DAV:   8    -0.117573721686E+04    0.16354E-03   -0.82606E-04  6328   0.123E-01    0.996E-02
DAV:   9    -0.117573722837E+04   -0.11512E-04   -0.17670E-04  3584   0.372E-02
   1 F= -.11757372E+04 E0= -.11757372E+04  d E =-.189798E-14
the core state eigenenergies are
   1-  1s   -513.0433

       N       E                     dE             d eps       ncg     rms          rms(c)
DAV:  14    -0.130877782038E+04    0.26080E-03   -0.54909E-04  5240   0.125E-01    0.335E-01
DAV:  15    -0.130877783082E+04   -0.10442E-04   -0.22824E-04  3784   0.506E-02
   1 F= -.13087778E+04 E0= -.13087778E+04  d E =-.802210E-19
```

The transitions use 640 bands on a 3×3×3 mesh, and are amplified 10000 times. These are VASP's rows round the strongest, with the energy in eV on its own scale and ε₂ along xx, yy and zz, cut of the off-diagonal columns, which aren't used:

```
    524.543015481298      0.174911359431      1.045871884280      0.364259059751
    524.563269676790      0.208375392093      0.884720598068      0.377736286729
    524.583523872281      0.255928475302      0.794498331182      0.473183094140
    524.603778067773      0.340671893481      0.807839808006      0.671479642120
    524.624032263264      0.467010637727      0.939542583246      0.942664315046
    524.644286458756      0.593297458269      1.110676954040      1.181483013947
    524.664540654247      0.646564929959      1.193846330742      1.255648916685
    524.684794849739      0.585900175175      1.117849977676      1.115904902923
    524.705049045230      0.445924731040      0.916651962012      0.849124860490
    524.725303240722      0.305613186543      0.683197010672      0.601818651712
    524.745557436213      0.226520070320      0.502187074266      0.466574582966
    524.765811631705      0.219554645255      0.418921626287      0.437454846527
    524.786065827197      0.250838878066      0.430669501066      0.445849714039
```

In the strongest row the mean of xx, yy and zz is 1.03, so before any further broadening σ = 524.7 eV × (1.03/10000) × 831 Å³/(ħc = 1973.3 eV Å) = 2.28 Mb, as 1 Å² is 100 Mb. The table's scale differs from the bands' by a constant, and on theirs that row is at 9.96 eV.

With the PAW file's arbitrary constant, the hole changes the energy by (-1308.778) − (-1175.737) = -133.041 eV, and the lowest empty level is at 6.269 eV. So on the scale with that constant, which isn't the photon's energy, the transitions begin at -126.772 eV. This site stands for O3, O4.

A hole in O5's 1s shell, on a 3×3×3 mesh. The settings with the hole are below, and then the last cycles without it and with it.

```
ENCUT = 450
LREAL = Auto
NBANDS = 177
ISMEAR = 0
SIGMA = 0.03
METAGGA = R2SCAN
ICORELEVEL = 2
CLNT = 1
CLN = 1
CLL = 0
CLZ = 1
NELECT = 336.0

       N       E                     dE             d eps       ncg     rms          rms(c)
DAV:   8    -0.117573957401E+04    0.87068E-04   -0.49149E-04  4776   0.668E-02    0.785E-02
DAV:   9    -0.117573958215E+04   -0.81397E-05   -0.13435E-04  3072   0.488E-02
   1 F= -.11757396E+04 E0= -.11757396E+04  d E =-.919437E-14
the core state eigenenergies are
   1-  1s   -513.5332

       N       E                     dE             d eps       ncg     rms          rms(c)
DAV:  19    -0.130794427494E+04    0.17485E-04   -0.24626E-03  5328   0.132E-01    0.220E-01
DAV:  20    -0.130794426036E+04    0.14587E-04   -0.79111E-05  3112   0.395E-02
   1 F= -.13079443E+04 E0= -.13079443E+04  d E =-.209760E-18
```

The transitions use 640 bands on a 3×3×3 mesh, and are amplified 10000 times. These are VASP's rows round the strongest, with the energy in eV on its own scale and ε₂ along xx, yy and zz, cut of the off-diagonal columns, which aren't used:

```
    524.144674269061      0.350347506595      0.389645713766      0.238881391417
    524.165162364769      0.536992581039      0.363252677415      0.190818764544
    524.185650460478      0.919202646878      0.398072639519      0.153967386830
    524.206138556186      1.486933260590      0.522799151744      0.191474754273
    524.226626651894      2.251448388164      0.703843733613      0.339382408201
    524.247114747602      3.073612767579      0.869604996628      0.572137955276
    524.267602843311      3.538577416148      0.940477037020      0.803421513679
    524.288090939019      3.292621218454      0.899413823213      0.983615868503
    524.308579034727      2.506323669373      0.840057816962      1.159744955050
    524.329067130436      1.698145230813      0.874469179867      1.362871586146
    524.349555226144      1.180648749009      1.024465344026      1.537479121025
    524.370043321852      0.948331935602      1.242725733181      1.660802495324
    524.390531417560      0.913165323819      1.465704142129      1.787989700091
```

In the strongest row the mean of xx, yy and zz is 1.76, so before any further broadening σ = 524.3 eV × (1.76/10000) × 831 Å³/(ħc = 1973.3 eV Å) = 3.89 Mb, as 1 Å² is 100 Mb. The table's scale differs from the bands' by a constant, and on theirs that row is at 9.56 eV.

With the PAW file's arbitrary constant, the hole changes the energy by (-1307.944) − (-1175.740) = -132.205 eV, and the lowest empty level is at 6.333 eV. So on the scale with that constant, which isn't the photon's energy, the transitions begin at -125.871 eV. This site stands for O2, O5.

A hole in Ge1's 1s shell, on a 3×3×3 mesh. The settings with the hole are below, and then the last cycles without it and with it.

```
ENCUT = 450
LREAL = Auto
NBANDS = 177
ISMEAR = 0
SIGMA = 0.03
METAGGA = R2SCAN
ICORELEVEL = 2
CLNT = 2
CLN = 1
CLL = 0
CLZ = 1
NELECT = 336.0

       N       E                     dE             d eps       ncg     rms          rms(c)
DAV:   7    -0.117576105401E+04    0.20263E-04   -0.24697E-03  5861   0.129E-01    0.237E-01
DAV:   8    -0.117576104084E+04    0.13177E-04   -0.33515E-04  4888   0.408E-02
   1 F= -.11757610E+04 E0= -.11757610E+04  d E =-.697579E-13
the core state eigenenergies are
  37-  1s -11018.7296  2s  -1383.9772  2p  -1212.2390  3s   -168.0659  3p   -114.4189
       3d    -26.0015

       N       E                     dE             d eps       ncg     rms          rms(c)
DAV:  12    -0.855479087425E+03   -0.82839E-04   -0.12750E-03  5480   0.107E-01    0.739E-02
DAV:  13    -0.855479032765E+03    0.54659E-04   -0.13927E-04  2872   0.465E-02
   1 F= -.85547903E+03 E0= -.85547903E+03  d E =-.455748E-21
```

The transitions use 640 bands on a 3×3×3 mesh, and are amplified 5e+06 times. These are VASP's rows round the strongest, with the energy in eV on its own scale and ε₂ along xx, yy and zz, cut of the off-diagonal columns, which aren't used:

```
  10971.982575805363      0.080272673770      0.005535301925     10.972911295717
  10972.006802221149      0.126153201002      0.008445878280     15.259851688347
  10972.031028636935      0.197216118301      0.011798438615     17.210829657176
  10972.055255052719      0.382232512196      0.019303604486     20.311811474367
  10972.079481468505      0.794933087629      0.035085317255     28.010352610937
  10972.103707884291      1.681032709118      0.063088558118     35.097123194600
  10972.127934300077      3.876911599243      0.123249168576     33.126462283672
  10972.152160715863      8.357357541846      0.249393452903     22.458779066197
  10972.176387131649     14.092601548691      0.429378123263     11.063250660635
  10972.200613547433     17.477497447883      0.560587270474      4.259678508799
  10972.224839963219     15.691118545080      0.529371248250      1.490483607622
  10972.249066379005     10.021524145785      0.350688467094      0.516321660905
  10972.273292794791      4.521654654486      0.160398561696      0.158415734030
```

In the strongest row the mean of xx, yy and zz is 12.4, so before any further broadening σ = 10972.1 eV × (12.4/5e+06) × 831 Å³/(ħc = 1973.3 eV Å) = 1.14 Mb, as 1 Å² is 100 Mb. The table's scale differs from the bands' by a constant, and on theirs that row is at 12.22 eV.

With the PAW file's arbitrary constant, the hole changes the energy by (-855.479) − (-1175.761) = 320.282 eV, and the lowest empty level is at 6.313 eV. So on the scale with that constant, which isn't the photon's energy, the transitions begin at 326.595 eV. This site stands for Ge1.

A hole in Ge2's 1s shell, on a 3×3×3 mesh. The settings with the hole are below, and then the last cycles without it and with it.

```
ENCUT = 450
LREAL = Auto
NBANDS = 177
ISMEAR = 0
SIGMA = 0.03
METAGGA = R2SCAN
ICORELEVEL = 2
CLNT = 2
CLN = 1
CLL = 0
CLZ = 1
NELECT = 336.0

       N       E                     dE             d eps       ncg     rms          rms(c)
DAV:   7    -0.117576011036E+04   -0.79572E-04   -0.39458E-03  5623   0.169E-01    0.303E-01
DAV:   8    -0.117576012004E+04   -0.96846E-05   -0.44814E-04  5382   0.453E-02
   1 F= -.11757601E+04 E0= -.11757601E+04  d E =-.375586E-20
the core state eigenenergies are
  37-  1s -11018.6278  2s  -1383.8580  2p  -1212.1223  3s   -167.9058  3p   -114.2567
       3d    -25.8292

       N       E                     dE             d eps       ncg     rms          rms(c)
DAV:  13    -0.855645849488E+03    0.13562E-03   -0.13386E-03  5223   0.118E-01    0.108E-01
DAV:  14    -0.855645860603E+03   -0.11115E-04   -0.13631E-04  3200   0.376E-02
   1 F= -.85564586E+03 E0= -.85564586E+03  d E =-.210048E-17
```

The transitions use 640 bands on a 3×3×3 mesh, and are amplified 5e+06 times. These are VASP's rows round the strongest, with the energy in eV on its own scale and ε₂ along xx, yy and zz, cut of the off-diagonal columns, which aren't used:

```
  10972.538788664293      3.215199696043      0.611403623830      9.590229314944
  10972.563006590721      5.847326429638      0.827870278227     12.547696254090
  10972.587224517149      9.907080015627      0.945853972962     13.529834935565
  10972.611442443576     16.020783963329      0.969755734912     11.324095143847
  10972.635660370002     24.466107658669      0.993072752853      7.779235933912
  10972.659878296430     33.094175299641      1.014120172014      5.612887163971
  10972.684096222858     36.856150023482      0.932192627105      5.720760935863
  10972.708314149286     32.573358946357      0.734345294583      6.877162168203
  10972.732532075712     22.857387375469      0.506684706179      7.343829800185
  10972.756750002140     12.971854443504      0.310481734561      6.244051163016
  10972.780967928567      5.971603776405      0.161748884335      3.958582161345
  10972.805185854993      2.164225774703      0.070530506320      1.800170579084
  10972.829403781421      0.676206053915      0.042061936946      0.739977160062
```

In the strongest row the mean of xx, yy and zz is 14.5, so before any further broadening σ = 10972.7 eV × (14.5/5e+06) × 831 Å³/(ħc = 1973.3 eV Å) = 1.34 Mb, as 1 Å² is 100 Mb. The table's scale differs from the bands' by a constant, and on theirs that row is at 12.78 eV.

With the PAW file's arbitrary constant, the hole changes the energy by (-855.646) − (-1175.760) = 320.114 eV, and the lowest empty level is at 6.275 eV. So on the scale with that constant, which isn't the photon's energy, the transitions begin at 326.389 eV. This site stands for Ge2.

## GeO2, a competing phase

Within 0.02 Å its space group is P42/mnm, and its cell of 6 atoms has these vectors in Å, which fix x, y and z: a₁ = (0.0000, 0.0000, 2.8762); a₂ = (4.4013, 0.0000, 0.0000); a₃ = (0.0000, 4.4013, 0.0000). Each atom's number in VASP's tables for this cell (a supercell has its own), its site and its fractional coordinates are:

```
  1 O1    0.50000 0.80570 0.19430
  2 O1    0.50000 0.19430 0.80570
  3 O1    0.00000 0.69430 0.69430
  4 O1    0.00000 0.30570 0.30570
  5 Ge1   0.50000 0.50000 0.50000
  6 Ge1   0.00000 0.00000 0.00000
```

| Site | Atoms in the cell | Neighbours (within 1.2 times either atom's nearest, as they are or scaled by covalent radii, with no atom but hydrogen between; a cation among anions lists only those) |
| --- | --- | --- |
| O1 | 4 | 3 Ge at 1.88–1.90 Å |
| Ge1 | 2 | 6 O at 1.88–1.90 Å |

Its holes are made in a supercell of 48 atoms, in which a hole's images lie at least 8.5 Å away. The electron leaves the cell, whose charge a uniform background cancels.

With this electronic permittivity, from r²SCAN for independent particles, the images' energy is 0.702 eV.

```
  frequency dependent      REAL DIELECTRIC FUNCTION (independent particle, no local field effects) density-density
     E(ev)        X           Y           Z          XY          YZ          ZX
  --------------------------------------------------------------------------------------------------------------
    0.000000    3.768288    3.768288    4.099826    0.000000    0.000000    0.000000
```

A hole in O1's 1s shell, on a 3×3×3 mesh. The settings with the hole are below, and then the last cycles without it and with it.

```
ENCUT = 450
LREAL = Auto
NBANDS = 136
ISMEAR = 0
SIGMA = 0.03
METAGGA = R2SCAN
ICORELEVEL = 2
CLNT = 1
CLN = 1
CLL = 0
CLZ = 1
NELECT = 256.0

       N       E                     dE             d eps       ncg     rms          rms(c)
DAV:   7    -0.500783146378E+03    0.16193E-04   -0.74623E-04  3032   0.140E-01    0.275E-02
DAV:   8    -0.500783148911E+03   -0.25338E-05   -0.61960E-05  1448   0.406E-02
   1 F= -.50078315E+03 E0= -.50078315E+03  d E =-.551305E-21
the core state eigenenergies are
   1-  1s   -513.4415

       N       E                     dE             d eps       ncg     rms          rms(c)
DAV:  10    -0.632671070676E+03   -0.11291E-03   -0.13759E-03  2624   0.226E-01    0.495E-02
DAV:  11    -0.632671076372E+03   -0.56955E-05   -0.31206E-04  2136   0.756E-02
   1 F= -.63267108E+03 E0= -.63267108E+03  d E =-.925606E-16
```

The transitions use 384 bands on a 4×4×4 mesh, and are amplified 10000 times. These are VASP's rows round the strongest, with the energy in eV on its own scale and ε₂ along xx, yy and zz, cut of the off-diagonal columns, which aren't used:

```
    524.205739771838      1.619711420184      1.619711420184      3.640235904371
    524.226606361176      1.431398166917      1.431398166917      3.270039740400
    524.247472950513      1.289621775304      1.289621775304      3.233222139600
    524.268339539850      1.537244841029      1.537244841029      3.913978810956
    524.289206129187      2.197344497185      2.197344497185      5.123732759030
    524.310072718525      2.826882389676      2.826882389676      5.986840039704
    524.330939307862      2.971869638310      2.971869638310      5.788889819632
    524.351805897199      2.647712886956      2.647712886956      4.686826750800
    524.372672486536      2.133990515595      2.133990515595      3.275736176456
    524.393539075874      1.586942740687      1.586942740687      1.959425052518
    524.414405665211      1.094235229369      1.094235229369      0.963358192150
    524.435272254548      0.821197158995      0.821197158995      0.418448208877
    524.456138843885      0.883945060901      0.883945060901      0.336258966640
```

In the strongest row the mean of xx, yy and zz is 3.91, so before any further broadening σ = 524.3 eV × (3.91/10000) × 446 Å³/(ħc = 1973.3 eV Å) = 4.63 Mb, as 1 Å² is 100 Mb. The table's scale differs from the bands' by a constant, and on theirs that row is at 9.63 eV.

With the PAW file's arbitrary constant, the hole changes the energy by (-632.671) − (-500.783) = -131.888 eV, and the lowest empty level is at 6.763 eV. So on the scale with that constant, which isn't the photon's energy, the transitions begin at -125.125 eV. This site stands for O1.

A hole in Ge1's 1s shell, on a 3×3×3 mesh. The settings with the hole are below, and then the last cycles without it and with it.

```
ENCUT = 450
LREAL = Auto
NBANDS = 136
ISMEAR = 0
SIGMA = 0.03
METAGGA = R2SCAN
ICORELEVEL = 2
CLNT = 2
CLN = 1
CLL = 0
CLZ = 1
NELECT = 256.0

       N       E                     dE             d eps       ncg     rms          rms(c)
DAV:   6    -0.500809346480E+03    0.65364E-04   -0.89859E-04  2672   0.718E-02    0.176E-02
DAV:   7    -0.500809358248E+03   -0.11768E-04   -0.30979E-05  1280   0.199E-02
   1 F= -.50080936E+03 E0= -.50080936E+03  d E =-.608730E-21
the core state eigenenergies are
  33-  1s -11019.0921  2s  -1384.2853  2p  -1212.5539  3s   -168.2829  3p   -114.6302
       3d    -26.1850

       N       E                     dE             d eps       ncg     rms          rms(c)
DAV:  14    -0.180076027444E+03    0.30016E-03   -0.18380E-03  2304   0.146E-01    0.285E-02
DAV:  15    -0.180076031844E+03   -0.44000E-05   -0.13746E-04  1536   0.381E-02
   1 F= -.18007603E+03 E0= -.18007603E+03  d E =-.130095E-13
```

The transitions use 384 bands on a 4×4×4 mesh, and are amplified 5e+06 times. These are VASP's rows round the strongest, with the energy in eV on its own scale and ε₂ along xx, yy and zz, cut of the off-diagonal columns, which aren't used:

```
  10971.171749888512     10.294454603272     10.294454603272      0.272512270234
  10971.196002587652      8.605727362176      8.605727362176      0.264562426412
  10971.220255286793      8.097321240868      8.097321240868      0.341804564663
  10971.244507985935     10.797901803136     10.797901803136      0.409515625883
  10971.268760685076     16.038950316365     16.038950316365      0.510133535129
  10971.293013384216     21.717695121995     21.717695121995      0.729160664493
  10971.317266083357     23.636371944689     23.636371944689      0.930970122571
  10971.341518782499     18.926685616367     18.926685616367      0.918946395223
  10971.365771481640     11.574751107750     11.574751107750      0.769787739713
  10971.390024180781      7.152054304765      7.152054304765      0.652501490154
  10971.414276879923      5.692103363999      5.692103363999      0.542694514495
  10971.438529579063      4.633928604825      4.633928604825      0.373814291089
  10971.462782278204      3.414277965386      3.414277965386      0.208709973975
```

In the strongest row the mean of xx, yy and zz is 16.1, so before any further broadening σ = 10971.3 eV × (16.1/5e+06) × 446 Å³/(ħc = 1973.3 eV Å) = 0.796 Mb, as 1 Å² is 100 Mb. The table's scale differs from the bands' by a constant, and on theirs that row is at 11.41 eV.

With the PAW file's arbitrary constant, the hole changes the energy by (-180.076) − (-500.809) = 320.733 eV, and the lowest empty level is at 6.059 eV. So on the scale with that constant, which isn't the photon's energy, the transitions begin at 326.792 eV. This site stands for Ge1.

## PoO2, a competing phase

Within 0.02 Å its space group is Pbca, and its cell of 24 atoms has these vectors in Å, which fix x, y and z: a₁ = (0.0000, 0.0000, -5.7173); a₂ = (0.0000, -5.7424, 0.0000); a₃ = (-10.8197, 0.0000, 0.0000). Each atom's number in VASP's tables for this cell (a supercell has its own), its site and its fractional coordinates are:

```
  1 O1    0.75042 0.21649 0.27954
  2 O1    0.25042 0.78351 0.72046
  3 O1    0.24868 0.71654 0.22131
  4 O1    0.74868 0.28346 0.77870
  5 O1    0.24868 0.28346 0.72131
  6 O1    0.74868 0.71654 0.27870
  7 O1    0.75042 0.78351 0.77954
  8 O1    0.25042 0.21649 0.22046
  9 O2    0.36555 0.40890 0.95206
 10 O2    0.86555 0.59110 0.04794
 11 O2    0.63520 0.90904 0.54836
 12 O2    0.13520 0.09096 0.45164
 13 O2    0.63520 0.09096 0.04836
 14 O2    0.13520 0.90904 0.95164
 15 O2    0.36555 0.59110 0.45206
 16 O2    0.86555 0.40890 0.54794
 17 Po1   0.46722 0.90471 0.36228
 18 Po1   0.96722 0.09529 0.63772
 19 Po1   0.53225 0.40437 0.13769
 20 Po1   0.03225 0.59563 0.86231
 21 Po1   0.53225 0.59563 0.63769
 22 Po1   0.03225 0.40437 0.36231
 23 Po1   0.46722 0.09529 0.86228
 24 Po1   0.96722 0.90471 0.13772
```

| Site | Atoms in the cell | Neighbours (within 1.2 times either atom's nearest, as they are or scaled by covalent radii, with no atom but hydrogen between; a cation among anions lists only those) |
| --- | --- | --- |
| O1 | 8 | 2 Po at 2.14–2.25 Å |
| O2 | 8 | 3 Po at 2.13–2.39 Å |
| Po1 | 8 | 5 O at 2.13–2.38 Å |

Its holes are made in a supercell of 96 atoms, in which a hole's images lie at least 11.5 Å away. The electron leaves the cell, whose charge a uniform background cancels.

With this electronic permittivity, from r²SCAN for independent particles, the images' energy is 0.286 eV.

```
  frequency dependent      REAL DIELECTRIC FUNCTION (independent particle, no local field effects) density-density
     E(ev)        X           Y           Z
  ------------------------------------------------
    0.000000    6.501098    6.086896    6.789917
```

Only the diagonal is shown and used.

A hole in O1's 1s shell, on a 2×2×2 mesh. The settings with the hole are below, and then the last cycles without it and with it.

```
ENCUT = 450
LREAL = Auto
NBANDS = 303
ISMEAR = 0
SIGMA = 0.03
METAGGA = R2SCAN
ICORELEVEL = 2
CLNT = 1
CLN = 1
CLL = 0
CLZ = 1
NELECT = 576.0

       N       E                     dE             d eps       ncg     rms          rms(c)
DAV:   7    -0.239691679554E+04    0.12886E-03   -0.94627E-04  5850   0.892E-02    0.374E-01
DAV:   8    -0.239691670323E+04    0.92314E-04   -0.57364E-04  4860   0.487E-02
   1 F= -.23969167E+04 E0= -.23969167E+04  d E =-.762126E-16
the core state eigenenergies are
   1-  1s   -512.3947

       N       E                     dE             d eps       ncg     rms          rms(c)
DAV:  18    -0.253073759910E+04   -0.78554E-04   -0.12145E-03  5175   0.707E-02    0.497E-01
DAV:  19    -0.253073764423E+04   -0.45135E-04   -0.60528E-05  3405   0.247E-02
   1 F= -.25307376E+04 E0= -.25307376E+04  d E =-.208501E-23
```

The transitions use 1140 bands on a 3×3×3 mesh, and are amplified 10000 times. These are VASP's rows round the strongest, with the energy in eV on its own scale and ε₂ along xx, yy and zz, cut of the off-diagonal columns, which aren't used:

```
    523.469208113021      0.357688727807      0.268359112265      0.435777025017
    523.489503140779      0.425262750578      0.321843832570      0.464271062180
    523.509798168536      0.507578019573      0.348769920149      0.528842197421
    523.530093196294      0.608041713853      0.348083909356      0.601287301529
    523.550388224052      0.737662715132      0.345433069621      0.682681832959
    523.570683251809      0.867411302351      0.360110966157      0.777477162843
    523.590978279567      0.920351102861      0.385105329092      0.853962942093
    523.611273307324      0.843202059982      0.406498745091      0.856169212016
    523.631568335082      0.675401134866      0.429607354765      0.777495905767
    523.651863362840      0.516035811221      0.464257979887      0.690613760569
    523.672158390597      0.429654902395      0.493276088024      0.665202047964
    523.692453418355      0.408952571169      0.485928978210      0.680316832412
    523.712748446113      0.412020151775      0.437759409933      0.658621944634
```

In the strongest row the mean of xx, yy and zz is 0.72, so before any further broadening σ = 523.6 eV × (0.72/10000) × 1421 Å³/(ħc = 1973.3 eV Å) = 2.71 Mb, as 1 Å² is 100 Mb. The table's scale differs from the bands' by a constant, and on theirs that row is at 8.89 eV.

With the PAW file's arbitrary constant, the hole changes the energy by (-2530.738) − (-2396.917) = -133.821 eV, and the lowest empty level is at 8.032 eV. So on the scale with that constant, which isn't the photon's energy, the transitions begin at -125.789 eV. This site stands for O1.

A hole in O2's 1s shell, on a 2×2×2 mesh. The settings with the hole are below, and then the last cycles without it and with it.

```
ENCUT = 450
LREAL = Auto
NBANDS = 303
ISMEAR = 0
SIGMA = 0.03
METAGGA = R2SCAN
ICORELEVEL = 2
CLNT = 1
CLN = 1
CLL = 0
CLZ = 1
NELECT = 576.0

       N       E                     dE             d eps       ncg     rms          rms(c)
DAV:  10    -0.239691872153E+04   -0.13799E-03   -0.22501E-03  5595   0.953E-02    0.384E-01
DAV:  11    -0.239691872002E+04    0.15117E-05   -0.15449E-04  3240   0.350E-02
   1 F= -.23969187E+04 E0= -.23969187E+04  d E =-.792822E-16
the core state eigenenergies are
   1-  1s   -512.4994

       N       E                     dE             d eps       ncg     rms          rms(c)
DAV:  14    -0.253058137489E+04   -0.14562E-03   -0.20803E-03  5505   0.718E-02    0.834E-01
DAV:  15    -0.253058135550E+04    0.19389E-04   -0.68694E-05  3570   0.194E-02
   1 F= -.25305814E+04 E0= -.25305814E+04  d E =-.655726E-21
```

The transitions use 1140 bands on a 3×3×3 mesh, and are amplified 10000 times. These are VASP's rows round the strongest, with the energy in eV on its own scale and ε₂ along xx, yy and zz, cut of the off-diagonal columns, which aren't used:

```
    529.574174385091      0.082708665402      0.074950891790      0.170538529015
    529.594524265047      0.114254877888      0.125002692650      0.238998924426
    529.614874145003      0.186239750711      0.235182307401      0.381311712236
    529.635224024959      0.361534122573      0.476032492848      0.719005878700
    529.655573904916      0.651369287406      0.858768419837      1.278364740390
    529.675923784872      0.938821870971      1.230374086444      1.834805436334
    529.696273664828      1.045420225650      1.353904808509      2.036448413487
    529.716623544784      0.917596000518      1.155021416266      1.769392078348
    529.736973424740      0.689570422705      0.810858290893      1.289771317096
    529.757323304696      0.525530504407      0.545381434775      0.924201279971
    529.777673184652      0.463525031898      0.420444543084      0.762657481363
    529.798023064608      0.437682599066      0.362199530401      0.691989490523
    529.818372944564      0.384341298624      0.302710016761      0.598089754148
```

In the strongest row the mean of xx, yy and zz is 1.48, so before any further broadening σ = 529.7 eV × (1.48/10000) × 1421 Å³/(ħc = 1973.3 eV Å) = 5.64 Mb, as 1 Å² is 100 Mb. The table's scale differs from the bands' by a constant, and on theirs that row is at 14.99 eV.

With the PAW file's arbitrary constant, the hole changes the energy by (-2530.581) − (-2396.919) = -133.663 eV, and the lowest empty level is at 7.950 eV. So on the scale with that constant, which isn't the photon's energy, the transitions begin at -125.713 eV. This site stands for O2.

## Po, a competing phase

Within 0.02 Å its space group is P3221, and its cell of 3 atoms has these vectors in Å, which fix x, y and z: a₁ = (3.9575, -2.2825, 0.0081); a₂ = (3.9575, 2.2825, 0.0081); a₃ = (-0.0054, 0.0000, 6.2515). Each atom's number in VASP's tables for this cell (a supercell has its own), its site and its fractional coordinates are:

```
  1 Po1   0.99999 0.71497 0.66688
  2 Po1   0.28503 0.00001 0.33312
  3 Po1   0.71505 0.28495 0.00000
```

| Site | Atoms in the cell | Neighbours (within 1.2 times either atom's nearest, as they are or scaled by covalent radii, with no atom but hydrogen between; a cation among anions lists only those) |
| --- | --- | --- |
| Po1 | 3 | 2 Po at 3.07 Å; 4 Po at 3.53 Å |

Its holes are made in a supercell of 36 atoms, in which a hole's images lie at least 11.1 Å away. It is taken as a metal, so the electron stays in the cell.

## The spectra

Each is the mean over directions and sites, broadened by a Gaussian of 0.7 eV and a Lorentzian of 0.4 eV. Energies are counted from where the reference's curve first reaches half its greatest height. Two crystals' maxima need not be the same features. So the reference's whole curve is moved, in steps of 0.01 eV up to 4 either way, and scaled, until it fits the other best by least squares, leaving out the last 4 eV. The misfit is the root mean square of what is left, as a share of the curve's own, and the shift is given only where that is under 15%. Transitions are kept up to 20 eV above the lowest empty level, or until bands run out, so an edge with weak low states ends soon after its main peak. A charged cell's images would raise a tightly bound final state by their energy and lower a free one by as much, so they aren't corrected for. The error bar is the largest of the difference between two crystals' image energies, the fit's own uncertainty, taken as half the range of shifts whose misfit is within a tenth of the best, and the spectra's step of 0.05 eV. Po's edge in PoGeO3 wasn't calculated. In S7 these sites' edges stand in for their element's other sites: O1, O3 and O5 (of 6 sites).

### O

The curves' zero, the half height of GeO2's, lies at -122.97 eV on the scale with the file's constant. The cross-sections are in Mb per atom.

| Energy (eV) | PoGeO3 (S7) | GeO2 | PoO2 |
| --- | --- | --- | --- |
| -6.80 | 0.00223 | 0 | 0.0057 |
| -6.55 | 0.00279 | 0 | 0.00691 |
| -6.30 | 0.00347 | 0 | 0.00831 |
| -6.05 | 0.00433 | 0 | 0.00999 |
| -5.80 | 0.00535 | 0 | 0.0118 |
| -5.55 | 0.00693 | 0 | 0.0138 |
| -5.30 | 0.00951 | 0.00252 | 0.0161 |
| -5.05 | 0.0125 | 0.00401 | 0.0188 |
| -4.80 | 0.0157 | 0.00524 | 0.0221 |
| -4.55 | 0.0189 | 0.00612 | 0.0263 |
| -4.30 | 0.0233 | 0.0071 | 0.0318 |
| -4.05 | 0.0312 | 0.00818 | 0.0393 |
| -3.80 | 0.0445 | 0.00942 | 0.0505 |
| -3.55 | 0.0641 | 0.0109 | 0.0692 |
| -3.30 | 0.0921 | 0.0126 | 0.105 |
| -3.05 | 0.133 | 0.0147 | 0.177 |
| -2.80 | 0.188 | 0.0174 | 0.311 |
| -2.55 | 0.247 | 0.0211 | 0.521 |
| -2.30 | 0.298 | 0.0264 | 0.799 |
| -2.05 | 0.341 | 0.0347 | 1.1 |
| -1.80 | 0.387 | 0.0474 | 1.31 |
| -1.55 | 0.435 | 0.0648 | 1.39 |
| -1.30 | 0.479 | 0.0898 | 1.36 |
| -1.05 | 0.523 | 0.13 | 1.28 |
| -0.80 | 0.582 | 0.191 | 1.22 |
| -0.55 | 0.665 | 0.289 | 1.19 |
| -0.30 | 0.776 | 0.46 | 1.14 |
| -0.05 | 0.936 | 0.749 | 1.05 |
| +0.20 | 1.14 | 1.14 | 0.916 |
| +0.45 | 1.29 | 1.49 | 0.77 |
| +0.70 | 1.23 | 1.58 | 0.638 |
| +0.95 | 0.998 | 1.37 | 0.522 |
| +1.20 | 0.733 | 1.02 | 0.419 |
| +1.45 | 0.53 | 0.756 | 0.322 |
| +1.70 | 0.389 | 0.606 | 0.23 |
| +1.95 | 0.297 | 0.518 | 0.154 |
| +2.20 | 0.246 | 0.456 | 0.103 |
| +2.45 | 0.226 | 0.409 | 0.0787 |
| +2.70 | 0.232 | 0.369 | 0.0713 |
| +2.95 | 0.265 | 0.332 | 0.0764 |
| +3.20 | 0.328 | 0.3 | 0.0969 |
| +3.45 | 0.412 | 0.272 | 0.148 |
| +3.70 | 0.497 | 0.259 | 0.264 |
| +3.95 | 0.57 | 0.285 | 0.472 |
| +4.20 | 0.641 | 0.363 | 0.707 |
| +4.45 | 0.739 | 0.482 | 0.82 |
| +4.70 | 0.867 | 0.62 | 0.765 |
| +4.95 | 0.989 | 0.758 | 0.642 |
| +5.20 | 1.08 | 0.89 | 0.539 |
| +5.45 | 1.15 | 1.01 | 0.471 |
| +5.70 | 1.19 | 1.11 | 0.432 |
| +5.95 | 1.19 | 1.2 | 0.409 |
| +6.20 | 1.18 | 1.29 | 0.39 |
| +6.45 | 1.16 | 1.36 | 0.37 |
| +6.70 | 1.13 | 1.39 | 0.349 |
| +6.95 | 1.07 | 1.4 | 0.333 |
| +7.20 | 0.986 | 1.39 | 0.336 |
| +7.45 | 0.905 | 1.37 | 0.37 |
| +7.70 | 0.831 | 1.34 | 0.42 |
| +7.95 | 0.759 | 1.33 | 0.445 |
| +8.20 | 0.688 | 1.32 | 0.431 |
| +8.45 | 0.62 | 1.31 | 0.407 |
| +8.70 | 0.563 | 1.28 | 0.404 |
| +8.95 | 0.518 | 1.24 | 0.428 |
| +9.20 | 0.485 | 1.21 | 0.457 |
| +9.45 | 0.461 | 1.13 | 0.466 |
| +9.70 | 0.444 | 0.997 | 0.445 |
| +9.95 | 0.435 | 0.842 | 0.411 |
| +10.20 | 0.432 | 0.697 | 0.384 |
| +10.45 | 0.433 | 0.566 | 0.376 |
| +10.70 | 0.432 | 0.444 | 0.381 |
| +10.95 | 0.426 | 0.332 | 0.386 |
| +11.20 | 0.415 | 0.247 | 0.388 |
| +11.45 | 0.396 | 0.195 | 0.393 |
| +11.70 | 0.371 | 0.171 | 0.404 |
| +11.95 | 0.344 | 0.159 | 0.422 |
| +12.20 | 0.317 | 0.147 | 0.443 |
| +12.45 | 0.293 | 0.131 | 0.467 |
| +12.70 | 0.275 | 0.119 | 0.491 |
| +12.95 | 0.264 | 0.116 | 0.509 |
| +13.20 | 0.257 | 0.121 | 0.521 |
| +13.45 | 0.254 | 0.127 | 0.524 |
| +13.70 | 0.253 | 0.131 | 0.522 |
| +13.95 | 0.254 | 0.138 | 0.524 |
| +14.20 | 0.257 | 0.154 | 0.536 |
| +14.45 | 0.265 | 0.171 | 0.552 |
| +14.70 | 0.274 | 0.178 | 0.561 |
| +14.95 | 0.28 | 0.176 | 0.56 |
| +15.20 |  | 0.182 | 0.548 |
| +15.45 |  | 0.196 | 0.531 |
| +15.70 |  | 0.2 | 0.516 |
| +15.95 |  | 0.196 | 0.502 |
| +16.20 |  | 0.195 |  |
| +16.45 |  | 0.191 |  |
| +16.70 |  | 0.174 |  |

### Ge

The curves' zero, the half height of GeO2's, lies at 331.49 eV on the scale with the file's constant. The cross-sections are in Mb per atom.

| Energy (eV) | PoGeO3 (S7) | GeO2 |
| --- | --- | --- |
| -8.10 | 0 | 0 |
| -7.85 | 0 | 0 |
| -7.60 | 0 | 0 |
| -7.35 | 0 | 0 |
| -7.10 | 0 | 0 |
| -6.85 | 0 | 0 |
| -6.60 | 0 | 0 |
| -6.35 | 0.00027 | 0 |
| -6.10 | 0.000348 | 0 |
| -5.85 | 0.000518 | 0 |
| -5.60 | 0.000679 | 0.000263 |
| -5.35 | 0.000942 | 0.000419 |
| -5.10 | 0.00134 | 0.000619 |
| -4.85 | 0.00205 | 0.000765 |
| -4.60 | 0.00297 | 0.000905 |
| -4.35 | 0.00399 | 0.0011 |
| -4.10 | 0.005 | 0.00137 |
| -3.85 | 0.00596 | 0.00161 |
| -3.60 | 0.00714 | 0.00194 |
| -3.35 | 0.00903 | 0.00245 |
| -3.10 | 0.0117 | 0.00302 |
| -2.85 | 0.0148 | 0.00385 |
| -2.60 | 0.0173 | 0.00514 |
| -2.35 | 0.0187 | 0.00691 |
| -2.10 | 0.0207 | 0.00894 |
| -1.85 | 0.0249 | 0.0114 |
| -1.60 | 0.0308 | 0.0152 |
| -1.35 | 0.0356 | 0.0217 |
| -1.10 | 0.0378 | 0.0324 |
| -0.85 | 0.0412 | 0.0474 |
| -0.60 | 0.0536 | 0.0637 |
| -0.35 | 0.0792 | 0.08 |
| -0.10 | 0.11 | 0.101 |
| +0.15 | 0.134 | 0.133 |
| +0.40 | 0.155 | 0.169 |
| +0.65 | 0.189 | 0.182 |
| +0.90 | 0.229 | 0.162 |
| +1.15 | 0.254 | 0.139 |
| +1.40 | 0.245 | 0.144 |
| +1.65 | 0.207 | 0.17 |
| +1.90 | 0.162 | 0.197 |
| +2.15 | 0.129 | 0.218 |
| +2.40 | 0.109 | 0.217 |
| +2.65 | 0.0972 | 0.179 |
| +2.90 | 0.0874 | 0.12 |
| +3.15 | 0.0783 | 0.0765 |
| +3.40 | 0.071 | 0.0567 |
| +3.65 | 0.0656 | 0.0512 |
| +3.90 | 0.0605 | 0.0515 |
| +4.15 | 0.0546 | 0.0537 |
| +4.40 | 0.0491 | 0.0571 |
| +4.65 | 0.0455 | 0.0612 |
| +4.90 | 0.0436 | 0.0633 |
| +5.15 | 0.0415 | 0.0599 |
| +5.40 | 0.0378 | 0.0527 |
| +5.65 | 0.0327 | 0.0469 |
| +5.90 | 0.0274 | 0.0449 |
| +6.15 | 0.0229 | 0.0441 |
| +6.40 | 0.0199 | 0.0408 |
| +6.65 | 0.0178 | 0.034 |
| +6.90 | 0.0164 | 0.0266 |
| +7.15 | 0.0153 | 0.0211 |
| +7.40 | 0.0144 | 0.018 |
| +7.65 | 0.0138 | 0.0164 |
| +7.90 | 0.0136 | 0.0161 |
| +8.15 | 0.0137 | 0.0168 |
| +8.40 | 0.014 | 0.0177 |
| +8.65 | 0.0143 | 0.0179 |
| +8.90 | 0.0146 | 0.0173 |
| +9.15 | 0.0152 | 0.0161 |
| +9.40 | 0.0159 | 0.0151 |
| +9.65 | 0.0166 | 0.0148 |
| +9.90 | 0.017 | 0.0147 |
| +10.15 | 0.0168 | 0.0142 |
| +10.40 | 0.016 | 0.0138 |
| +10.65 | 0.0151 | 0.0139 |
| +10.90 | 0.0146 | 0.0146 |
| +11.15 | 0.0142 | 0.0154 |
| +11.40 | 0.0139 | 0.0157 |
| +11.65 | 0.0139 | 0.0149 |
| +11.90 | 0.014 | 0.0143 |
| +12.15 | 0.0144 | 0.0149 |
| +12.40 | 0.0152 | 0.0159 |
| +12.65 | 0.0163 | 0.016 |
| +12.90 | 0.017 | 0.0158 |
| +13.15 | 0.0172 | 0.0169 |
| +13.40 | 0.017 | 0.0185 |
| +13.65 | 0.0165 | 0.0189 |
| +13.90 |  | 0.0181 |
| +14.15 |  | 0.0182 |

| Element | Phase | Reference | Up to five most prominent maxima, in eV (height in Mb) | Misfit to the reference (%) | Shift that aligns them (eV) |
| --- | --- | --- | --- | --- | --- |
| O | PoGeO3 (S7) | GeO2 | +0.5 (1.3), +5.8 (1.2) | 31.1 | shapes differ |
| O | GeO2 | GeO2 | +0.6 (1.59), +6.9 (1.4) | the reference |  |
| O | PoO2 | GeO2 | -1.5 (1.39), +4.5 (0.82), +7.9 (0.445), +9.4 (0.466), +14.8 (0.562) | 60.1 | shapes differ |
| Ge | PoGeO3 (S7) | GeO2 | +1.2 (0.255) | 30.4 | shapes differ |
| Ge | GeO2 | GeO2 | +0.6 (0.182), +2.3 (0.222), +4.9 (0.0633) | the reference |  |

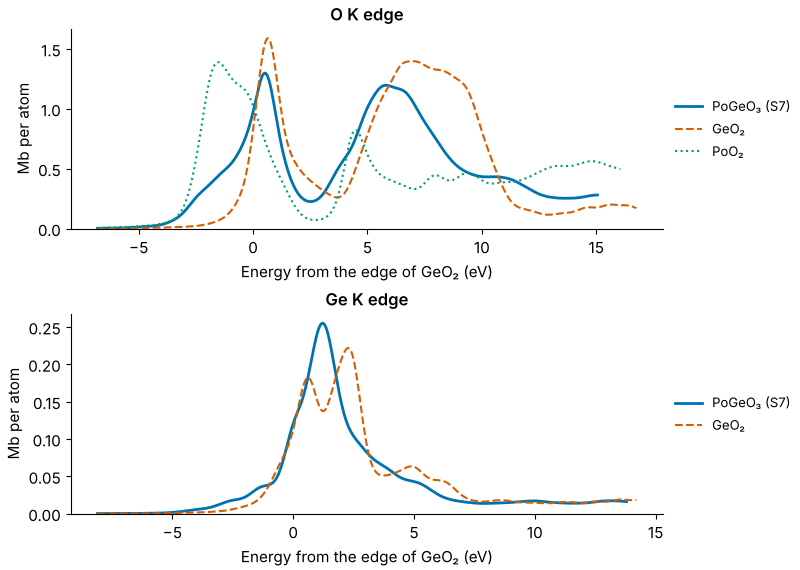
The K edges of a powder of PoGeO3 (S7) and of its competing phases, with a whole core hole, in r²SCAN. Lines are broadened by a Gaussian of 0.7 eV and a Lorentzian of 0.4 eV. The hole's lifetime isn't included, and would blur a heavy element's edge much more.

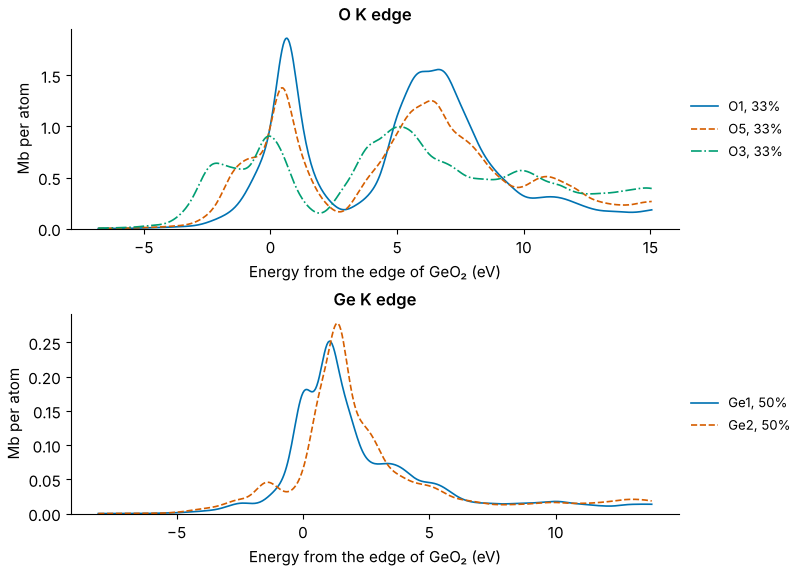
The K edges of single sites of PoGeO3 (S7), each with the share of the element's atoms that it stands for.

## Wall times

Each is the whole time from the start to the converged result. Like runs can differ several times over from one machine to another.

```
VASP, r²SCAN, ground state, a hole in O1's 1s and its K edge, PoGeO3 (S7), 60 atoms, 450 eV, 3×3×3 k-points, then 640 bands on 3×3×3: 20.1 min on 16 virtual CPU cores (AMD EPYC)
VASP, r²SCAN, ground state, a hole in O3's 1s and its K edge, PoGeO3 (S7), 60 atoms, 450 eV, 3×3×3 k-points, then 640 bands on 3×3×3: 17.5 min on 16 virtual CPU cores (AMD EPYC)
VASP, r²SCAN, ground state, a hole in O5's 1s and its K edge, PoGeO3 (S7), 60 atoms, 450 eV, 3×3×3 k-points, then 640 bands on 3×3×3: 8.8 min on 16 virtual CPU cores (AMD EPYC)
VASP, r²SCAN, ground state, a hole in Ge1's 1s and its K edge, PoGeO3 (S7), 60 atoms, 450 eV, 3×3×3 k-points, then 640 bands on 3×3×3: 19.4 min on 16 virtual CPU cores (AMD EPYC)
VASP, r²SCAN, ground state, a hole in Ge2's 1s and its K edge, PoGeO3 (S7), 60 atoms, 450 eV, 3×3×3 k-points, then 640 bands on 3×3×3: 16.9 min on 16 virtual CPU cores (AMD EPYC)
VASP, r²SCAN, ground state, a hole in O1's 1s and its K edge, GeO2, 48 atoms, 450 eV, 3×3×3 k-points, then 384 bands on 4×4×4: 9.8 min on 16 virtual CPU cores (Intel(R) Xeon(R) Processor)
VASP, r²SCAN, ground state, a hole in Ge1's 1s and its K edge, GeO2, 48 atoms, 450 eV, 3×3×3 k-points, then 384 bands on 4×4×4: 9.8 min on 16 virtual CPU cores (Intel(R) Xeon(R) Processor @ 2.80GHz)
VASP, r²SCAN, ground state, a hole in O1's 1s and its K edge, PoO2, 96 atoms, 450 eV, 2×2×2 k-points, then 1140 bands on 3×3×3: 18.1 min on 60 virtual CPU cores (AMD EPYC)
VASP, r²SCAN, ground state, a hole in O2's 1s and its K edge, PoO2, 96 atoms, 450 eV, 2×2×2 k-points, then 1140 bands on 3×3×3: 18.6 min on 60 virtual CPU cores (AMD EPYC)
```
